# Compression and biaxial strain: Na2Cu4TeCl8, polymorph S777

The nominal charges in Na2Cu4TeCl8 are Na +1, Cu +2, Te -2 and Cl -1.

## Compression and biaxial strain of Na2Cu4TeCl8, polymorph S777

The elastic constants hold for small strains. These calculations go further, to see how the crystal stiffens under pressure, which of its bonds give way, and what it would cost to hold it to a substrate.

### The set-up

The settings and the unstrained structure are those of the elastic constants: VASP with plane waves up to 600 eV and r²SCAN+rVV10 with a Hubbard U of 4.2 eV on Cu's d shell (fitted to HSE06's moment), in a cell of 15 atoms with a 11×5×4 k-mesh. In this calculation the cell at rest has no gap, so every cell's levels are filled by linear tetrahedra, whether or not its distortion opens one. There is no spin–orbit coupling. The spins are parallel, since no other order had been established for this structure in a cell of this size. Normal stresses first have the finite basis's offset taken off, which the strained cells put at 0.451 GPa, with tension positive, times the unstrained volume over the cell's own. The unstrained cell keeps a stress of -0.021 -0.022 -0.028 0.007 0.004 -0.004 GPa, with tension positive and in the order xx, yy, zz, yz, xz, xy. All pressures, stresses and energies here are counted from the unstrained cell's. A relaxation starts from a guess in the open learned potential PET-OMat, as far as that stays near the start, and DFT takes it to forces under 10 meV/Å, or 20 after eight points. One that doesn't get there may end by repeating its best geometry. For each point the listings have VASP's last cycle, its energy in eV and its stress, and then the largest force. The stress is in kbar, in the order xx, yy, zz, xy, yz, zx, and is positive in compression, so a tenth of the mean of the first three is a pressure in GPa. The unstrained cell's last point was:

```
DAV:  14    -0.127784757959E+03   -0.79781E-08   -0.61315E-09 20580   0.169E-03
   1 F= -.12778476E+03 E0= -.12778476E+03  d E =0.000000E+00  mag=     1.2950
  in kB      -4.29748    -4.28726    -4.22461     0.04149    -0.06652    -0.03980
```

### Under pressure

At each pressure the cell and the atoms relax to the least enthalpy, E + PV. The cell keeps its atoms and whatever symmetry it has, so a transition that needs a larger or less symmetric one would not show. Space groups are those found within 0.01 Å.

At a target of -0.75 GPa the points were:

```
point 1
DAV:  28    -0.127760149770E+03   -0.43811E-06   -0.13467E-06 33465   0.133E-02
   1 F= -.12776015E+03 E0= -.12776015E+03  d E =0.000000E+00  mag=     1.3040
  in kB     -10.91335   -11.12544   -10.75677     0.28055    -0.28125    -0.08531
  largest force 67.2 meV/Å
point 2
DAV:  23    -0.127761257936E+03    0.13822E-06   -0.10540E-06 34125   0.169E-02
   1 F= -.12776126E+03 E0= -.12776126E+03  d E =0.000000E+00  mag=     1.2954
  in kB     -12.42990   -11.81113   -12.19303     0.27544     0.42224    -0.16436
  largest force 69.8 meV/Å
point 3
DAV:  19    -0.127764104464E+03   -0.25531E-06   -0.49335E-06 41415   0.417E-02
   1 F= -.12776410E+03 E0= -.12776410E+03  d E =0.000000E+00  mag=     1.3021
  in kB     -11.58245   -11.83397   -11.35193    -0.00796    -0.20914    -0.01614
  largest force 21.8 meV/Å
point 4
DAV:  14    -0.127765269420E+03   -0.28112E-06   -0.74258E-07 28935   0.243E-02
   1 F= -.12776527E+03 E0= -.12776527E+03  d E =0.000000E+00  mag=     1.3008
  in kB     -11.63831   -11.47350   -11.72945     0.17373    -0.02929    -0.06319
  largest force 9.1 meV/Å
```

The last point's cell, positions and forces are:

```
  volume of cell :      333.87
      direct lattice vectors                 reciprocal lattice vectors
     3.743270842 -0.009406298  0.003004107     0.267127427  0.008734368  0.050547712
    -0.303542048  9.085881179  0.034125640     0.000270855  0.110043394  0.007062571
    -1.836548664 -0.625314185  9.813584555    -0.000082714 -0.000385337  0.101859532

 POSITION                                       TOTAL-FORCE (eV/Angst)
 -----------------------------------------------------------------------------------
      1.83313      0.27386      8.19077        -0.001403     -0.000098     -0.005211
     -0.33424      7.61448      1.29035         0.001164      0.001625      0.001098
     -0.32356      8.08594      9.58100         0.000830     -0.001509      0.001927
     -0.07581      2.16574      7.34846         0.001600      0.003896      0.002181
      1.71344      4.60511      9.37704         0.000295      0.002488      0.001583
      2.09448     -0.06208      5.46305        -0.004065     -0.001642     -0.000429
      1.51835      3.25852      4.72279         0.003026      0.003047     -0.003536
     -0.13430      6.02789      6.35950        -0.001871     -0.000127     -0.007493
     -0.14121      1.04232      2.77265        -0.001000      0.002373     -0.000655
      1.58284      6.37643      2.92463        -0.000777     -0.001881     -0.002046
     -0.16520      4.40246      7.94519         0.000242     -0.000023      0.001125
      1.75022      6.61185      5.20871         0.000709     -0.003953      0.008159
     -0.11786      1.65773      5.07133         0.002461     -0.004132      0.002368
      1.65765      4.09491      2.56260        -0.000095      0.000250      0.000976
     -0.21681      3.07451      1.20175        -0.001115     -0.000313     -0.000047
 -----------------------------------------------------------------------------------
    total drift:                               -0.004495     -0.011072      0.007921
```

At a target of 0.75 GPa the points were:

```
point 1
DAV:  27    -0.127649622235E+03    0.22294E-07   -0.62156E-06 42975   0.479E-02
   1 F= -.12764962E+03 E0= -.12764962E+03  d E =0.000000E+00  mag=     1.2725
  in kB       1.55886     6.21965     0.18926    -0.73914     0.78981    -0.11666
  largest force 362.6 meV/Å
point 2
DAV:  25    -0.127707647778E+03    0.61892E-06   -0.82091E-07 28830   0.336E-02
   1 F= -.12770765E+03 E0= -.12770765E+03  d E =0.000000E+00  mag=     1.2768
  in kB       3.88598     4.94883     3.03768     0.18560    -0.02476    -0.17721
  largest force 152.2 meV/Å
point 3
DAV:  25    -0.127724595855E+03   -0.24457E-06   -0.40024E-06 41775   0.131E-01
   1 F= -.12772460E+03 E0= -.12772460E+03  d E =0.000000E+00  mag=     1.2786
  in kB       2.66247     5.10695     2.97733    -0.05228     0.05564    -0.15224
  largest force 139.6 meV/Å
point 4
DAV:  62    -0.127747786379E+03    0.34094E-06   -0.37272E-06 30270   0.638E-02
   1 F= -.12774779E+03 E0= -.12774779E+03  d E =0.000000E+00  mag=     1.2800
  in kB       1.42365     3.70095     1.60171     0.30963     0.09022    -0.11325
  largest force 147.6 meV/Å
point 5
DAV:  29    -0.127754599117E+03    0.64701E-06   -0.52801E-06 43635   0.121E-01
   1 F= -.12775460E+03 E0= -.12775460E+03  d E =0.000000E+00  mag=     1.2843
  in kB       2.23978     5.43201     2.44714     0.25252     0.30674    -0.14137
  largest force 171.6 meV/Å
point 6
DAV:  20    -0.127736479445E+03    0.11027E-06   -0.59209E-06 46185   0.935E-02
   1 F= -.12773648E+03 E0= -.12773648E+03  d E =0.000000E+00  mag=     1.2944
  in kB       6.57672    -0.57070     6.33338    -0.57632    -0.50840     0.80130
  largest force 304.3 meV/Å
point 7
DAV:  21    -0.127765755037E+03   -0.70143E-06   -0.21969E-06 36510   0.240E-02
   1 F= -.12776576E+03 E0= -.12776576E+03  d E =0.000000E+00  mag=     1.2855
  in kB       2.87017     2.89154     2.78865     0.34566    -0.23741    -0.13461
  largest force 31.6 meV/Å
point 8
DAV:  17    -0.127766328585E+03   -0.38170E-07   -0.60846E-07 30720   0.226E-02
   1 F= -.12776633E+03 E0= -.12776633E+03  d E =0.000000E+00  mag=     1.2887
  in kB       2.88960     2.79002     2.90914    -0.25474    -0.18408     0.11740
  largest force 26.9 meV/Å
point 9
DAV:  14    -0.127767096631E+03    0.43584E-06   -0.92452E-07 32250   0.231E-02
   1 F= -.12776710E+03 E0= -.12776710E+03  d E =0.000000E+00  mag=     1.2892
  in kB       3.03764     2.87634     3.29180     0.07014    -0.01793    -0.01247
  largest force 16.9 meV/Å
```

The last point's cell, positions and forces are:

```
  volume of cell :      318.13
      direct lattice vectors                 reciprocal lattice vectors
     3.676643570 -0.001121926  0.003024947     0.271947677  0.008730274  0.051278751
    -0.278582825  8.928026974 -0.042594121     0.000027507  0.112046447  0.008124125
    -1.805257188 -0.702396921  9.693442278    -0.000084743  0.000489621  0.103182223

 POSITION                                       TOTAL-FORCE (eV/Angst)
 -----------------------------------------------------------------------------------
      1.78494      0.16550      8.03909         0.000541     -0.006441      0.005904
     -0.32634      7.47699      1.21775        -0.001753      0.000471      0.000415
     -0.31476      7.85796      9.38488         0.000659      0.005807     -0.006372
     -0.07125      2.06401      7.26680        -0.001566     -0.000982      0.002293
      1.68850      4.47170      9.26687         0.000281     -0.001580      0.000871
      2.03409     -0.09768      5.35086         0.002257     -0.000816      0.000750
      1.51596      3.21036      4.65981         0.011061      0.012798      0.000800
     -0.12412      5.92872      6.28979         0.003051     -0.005396     -0.005564
     -0.09756      0.96119      2.70311        -0.002899     -0.001694     -0.005234
      1.54712      6.25922      2.81592        -0.001169     -0.001143     -0.005307
     -0.15580      4.28875      7.82403         0.002000      0.003643     -0.000194
      1.72906      6.41288      5.07763        -0.003887     -0.004532      0.008468
     -0.09077      1.58457      4.99183        -0.008497      0.000553     -0.000934
      1.65082      3.99359      2.49230         0.001075     -0.003330      0.000875
     -0.19097      2.96826      1.11928        -0.001153      0.002643      0.003229
 -----------------------------------------------------------------------------------
    total drift:                               -0.000857      0.001119      0.002783
```

At a target of 2.00 GPa the points were:

```
point 1
DAV:  27    -0.127560646958E+03   -0.44645E-06   -0.48340E-06 37470   0.416E-02
   1 F= -.12756065E+03 E0= -.12756065E+03  d E =0.000000E+00  mag=     1.2496
  in kB      13.74188    17.20495    12.21335    -1.10638     0.78868     0.31395
  largest force 366.8 meV/Å
point 2
DAV:  28    -0.127605530295E+03    0.19995E-06   -0.25255E-06 37665   0.232E-02
   1 F= -.12760553E+03 E0= -.12760553E+03  d E =0.000000E+00  mag=     1.2592
  in kB      15.60816    17.06404    15.40032    -0.10223    -0.10777    -0.08392
  largest force 176.5 meV/Å
point 3
DAV:  25    -0.127619321325E+03   -0.39216E-06   -0.57022E-06 40995   0.672E-02
   1 F= -.12761932E+03 E0= -.12761932E+03  d E =0.000000E+00  mag=     1.2587
  in kB      14.72271    17.89142    15.32302     0.52318     0.23124    -0.45436
  largest force 150.2 meV/Å
point 4
DAV:  20    -0.127654315226E+03   -0.57771E-06   -0.41032E-06 42450   0.434E-02
   1 F= -.12765432E+03 E0= -.12765432E+03  d E =0.000000E+00  mag=     1.2647
  in kB      14.20399    15.28895    14.19509     0.50528    -0.08810    -0.58159
  largest force 180.5 meV/Å
point 5
DAV:  25    -0.127666390047E+03   -0.15190E-06   -0.14253E-06 31425   0.360E-02
   1 F= -.12766639E+03 E0= -.12766639E+03  d E =0.000000E+00  mag=     1.2717
  in kB      13.07807    16.23318    13.06458     0.44366     0.38604    -0.14479
  largest force 130.0 meV/Å
point 6
DAV:  17    -0.127662634288E+03   -0.55222E-06   -0.65601E-06 52425   0.417E-02
   1 F= -.12766263E+03 E0= -.12766263E+03  d E =0.000000E+00  mag=     1.2769
  in kB      17.50053    15.42350    17.34716     0.29765     0.05319     0.45092
  largest force 124.2 meV/Å
point 7
DAV:  18    -0.127669038281E+03   -0.63796E-07   -0.12631E-06 31440   0.182E-02
   1 F= -.12766904E+03 E0= -.12766904E+03  d E =0.000000E+00  mag=     1.2747
  in kB      15.47807    15.50969    15.23268    -0.25023    -0.25901     0.08204
  largest force 23.1 meV/Å
point 8
DAV:  15    -0.127677640936E+03    0.10350E-06   -0.64855E-06 50115   0.926E-02
   1 F= -.12767764E+03 E0= -.12767764E+03  d E =0.000000E+00  mag=     1.2768
  in kB      15.07226    15.41797    15.48071     0.23108     0.01447    -0.09725
  largest force 24.9 meV/Å
point 9
DAV:  11    -0.127677019681E+03   -0.15567E-06   -0.41596E-06 37035   0.549E-02
   1 F= -.12767702E+03 E0= -.12767702E+03  d E =0.000000E+00  mag=     1.2767
  in kB      15.16047    15.34306    15.11772     0.01365    -0.02556    -0.07842
  largest force 10.5 meV/Å
```

The last point's cell, positions and forces are:

```
  volume of cell :      307.54
      direct lattice vectors                 reciprocal lattice vectors
     3.626450667  0.001311577  0.002200001     0.275717134  0.008952373  0.051669114
    -0.268676682  8.796868961 -0.090461845    -0.000046488  0.113765940  0.008805421
    -1.783535786 -0.747386744  9.646812530    -0.000063315  0.001064785  0.103731972

 POSITION                                       TOTAL-FORCE (eV/Angst)
 -----------------------------------------------------------------------------------
      1.75334      0.05150      7.94738        -0.002042      0.006121     -0.002014
     -0.32808      7.35676      1.17530         0.000025      0.002399      0.001021
     -0.31550      7.71052      9.31573         0.000132     -0.001902      0.002167
     -0.07053      1.97862      7.23287         0.001181     -0.003286     -0.001493
      1.67011      4.36603      9.21519         0.000823     -0.001826      0.001769
      1.99003     -0.12549      5.28393        -0.000013      0.008778      0.000782
      1.50915      3.18621      4.63854        -0.002458      0.005263     -0.006300
     -0.12451      5.86630      6.28192        -0.000081     -0.005555     -0.005451
     -0.07904      0.91646      2.67513         0.000344     -0.003903     -0.001132
      1.51495      6.17032      2.76133        -0.002096      0.000144     -0.005409
     -0.14661      4.19335      7.75682        -0.000314      0.000348     -0.000564
      1.70334      6.24638      5.00946         0.001889     -0.002961      0.009884
     -0.08438      1.54176      4.95563         0.003112      0.006523      0.004047
      1.63972      3.91862      2.45573        -0.000038     -0.006411      0.003819
     -0.17800      2.89170      1.07074        -0.000465     -0.003732     -0.001127
 -----------------------------------------------------------------------------------
    total drift:                               -0.007619      0.008079     -0.001797
```

At a target of 3.00 GPa the points were:

```
point 1
DAV:  27    -0.127440016963E+03   -0.30893E-06   -0.49588E-06 44130   0.877E-02
   1 F= -.12744002E+03 E0= -.12744002E+03  d E =0.000000E+00  mag=     1.2290
  in kB      24.74300    26.53372    23.34249    -1.51494     2.07127    -0.21573
  largest force 311.1 meV/Å
point 2
DAV:  25    -0.127491314027E+03   -0.38778E-06   -0.35544E-06 35895   0.586E-02
   1 F= -.12749131E+03 E0= -.12749131E+03  d E =0.000000E+00  mag=     1.2438
  in kB      24.88787    26.30757    25.33151     0.14155     0.37887     0.14771
  largest force 155.8 meV/Å
point 3
DAV:  25    -0.127496163299E+03   -0.31099E-06   -0.64890E-07 29430   0.339E-02
   1 F= -.12749616E+03 E0= -.12749616E+03  d E =0.000000E+00  mag=     1.2386
  in kB      25.01622    27.88728    25.65207     0.35486     0.18417    -0.34414
  largest force 154.3 meV/Å
point 4
DAV:  17    -0.127534276488E+03   -0.20082E-07   -0.18110E-06 34470   0.519E-02
   1 F= -.12753428E+03 E0= -.12753428E+03  d E =0.000000E+00  mag=     1.2430
  in kB      25.48510    24.92581    24.66366     0.61705    -0.87240    -0.71462
  largest force 252.6 meV/Å
point 5
DAV:  15    -0.127546284304E+03    0.47810E-06   -0.29532E-06 35160   0.470E-02
   1 F= -.12754628E+03 E0= -.12754628E+03  d E =0.000000E+00  mag=     1.2508
  in kB      24.54323    25.60806    24.56562    -0.00022    -0.12862    -0.12439
  largest force 60.7 meV/Å
point 6
DAV:  18    -0.127547805920E+03    0.46804E-06   -0.10783E-06 29985   0.434E-02
   1 F= -.12754781E+03 E0= -.12754781E+03  d E =0.000000E+00  mag=     1.2558
  in kB      25.49987    25.54100    25.24719     0.12373    -0.13584    -0.09451
  largest force 27.7 meV/Å
point 7
DAV:  17    -0.127555613271E+03    0.30390E-06   -0.32310E-06 45510   0.310E-02
   1 F= -.12755561E+03 E0= -.12755561E+03  d E =0.000000E+00  mag=     1.2592
  in kB      25.02092    25.20607    24.98119    -0.04927    -0.09825    -0.01554
  largest force 30.5 meV/Å
point 8
DAV:  14    -0.127561088548E+03    0.73154E-06   -0.74767E-07 30510   0.256E-02
   1 F= -.12756109E+03 E0= -.12756109E+03  d E =0.000000E+00  mag=     1.2610
  in kB      24.89713    24.83970    25.23016     0.12262     0.01322     0.02008
  largest force 19.7 meV/Å
point 9
DAV:  11    -0.127558636350E+03    0.68763E-06   -0.88509E-07 34800   0.197E-02
   1 F= -.12755864E+03 E0= -.12755864E+03  d E =0.000000E+00  mag=     1.2610
  in kB      25.06748    25.04339    24.94358     0.00719    -0.12898    -0.02179
  largest force 9.3 meV/Å
```

The last point's cell, positions and forces are:

```
  volume of cell :      299.95
      direct lattice vectors                 reciprocal lattice vectors
     3.588340812  0.001547853  0.005094844     0.278602965  0.009216943  0.051688390
    -0.264982761  8.704584307 -0.123909364    -0.000062783  0.115012145  0.009277322
    -1.757512475 -0.776259954  9.611499495    -0.000148491  0.001477826  0.104134241

 POSITION                                       TOTAL-FORCE (eV/Angst)
 -----------------------------------------------------------------------------------
      1.73338     -0.03738      7.87917        -0.002656      0.003651      0.001779
     -0.34856      7.26714      1.14606         0.000891     -0.000770      0.000068
     -0.31958      7.61481      9.27493        -0.000004     -0.000395      0.000736
     -0.06247      1.91672      7.21215         0.001229     -0.000799     -0.005598
      1.65695      4.29000      9.17564        -0.000265      0.000058     -0.000217
      1.97139     -0.14057      5.23510         0.001175     -0.009144     -0.001422
      1.51603      3.17526      4.62626        -0.006591     -0.000886     -0.001860
     -0.11608      5.83014      6.27845         0.000215      0.001405     -0.003576
     -0.04912      0.89055      2.65682        -0.001107     -0.000675      0.004863
      1.46789      6.10627      2.72779         0.000420      0.002010      0.002028
     -0.14055      4.12663      7.69980         0.001054     -0.001652      0.000468
      1.69807      6.12352      4.96361         0.000531      0.004869      0.000481
     -0.06516      1.51753      4.93361         0.005643      0.001519      0.000614
      1.63386      3.86540      2.43018        -0.000692     -0.000084      0.001309
     -0.16659      2.83619      1.03358         0.000156      0.000895      0.000327
 -----------------------------------------------------------------------------------
    total drift:                                0.004105     -0.004966      0.002490
```

At a target of 5.00 GPa the points were:

```
point 1
DAV:  24    -0.127151618284E+03    0.29385E-06   -0.69063E-06 42315   0.825E-02
   1 F= -.12715162E+03 E0= -.12715162E+03  d E =0.000000E+00  mag=     1.1652
  in kB      42.24928    41.02454    40.19821    -3.10642     1.20630     0.05072
  largest force 315.1 meV/Å
point 2
DAV:  34    -0.127160950846E+03   -0.38262E-06   -0.19373E-06 33270   0.419E-02
   1 F= -.12716095E+03 E0= -.12716095E+03  d E =0.000000E+00  mag=     1.1805
  in kB      45.86365    45.71762    45.40254    -0.25553     0.27279    -0.18001
  largest force 139.7 meV/Å
point 3
DAV:  32    -0.127177337063E+03   -0.63340E-06   -0.27613E-06 34395   0.156E-02
   1 F= -.12717734E+03 E0= -.12717734E+03  d E =0.000000E+00  mag=     1.1703
  in kB      46.07078    44.78885    45.75953    -0.16017     0.43278    -0.17940
  largest force 84.5 meV/Å
point 4
DAV:  33    -0.127168656850E+03    0.32965E-06   -0.39941E-07 28860   0.251E-02
   1 F= -.12716866E+03 E0= -.12716866E+03  d E =0.000000E+00  mag=     1.1617
  in kB      43.36827    46.57931    43.13274    -0.18780     0.34172     0.70529
  largest force 168.6 meV/Å
point 5
DAV:  19    -0.127195187710E+03   -0.47829E-06   -0.49481E-06 43185   0.405E-02
   1 F= -.12719519E+03 E0= -.12719519E+03  d E =0.000000E+00  mag=     1.1667
  in kB      43.99431    43.87347    44.15212    -0.18455    -0.09202     0.45813
  largest force 51.0 meV/Å
point 6
DAV:  14    -0.127182290134E+03    0.70795E-08   -0.16511E-06 32205   0.694E-02
   1 F= -.12718229E+03 E0= -.12718229E+03  d E =0.000000E+00  mag=     1.1683
  in kB      44.15899    44.29150    44.55565     0.31595    -0.18033     0.34593
  largest force 47.6 meV/Å
point 7
DAV:  12    -0.127158495767E+03   -0.16865E-06   -0.72150E-06 51045   0.128E-01
   1 F= -.12715850E+03 E0= -.12715850E+03  d E =0.000000E+00  mag=     1.1651
  in kB      45.43028    44.26646    43.76948    -0.15097    -0.35675     0.52308
  largest force 70.6 meV/Å
point 8
DAV:  15    -0.127174554962E+03   -0.53900E-06   -0.18287E-06 38340   0.764E-02
   1 F= -.12717455E+03 E0= -.12717455E+03  d E =0.000000E+00  mag=     1.1696
  in kB      44.62022    44.23099    44.93041    -0.01256    -0.05917     0.24555
  largest force 12.1 meV/Å
point 9
DAV:  14    -0.127168316602E+03    0.50434E-06   -0.50395E-07 27150   0.333E-02
   1 F= -.12716832E+03 E0= -.12716832E+03  d E =0.000000E+00  mag=     1.1723
  in kB      44.84078    44.33854    44.41267    -0.02993    -0.11502     0.23576
  largest force 18.5 meV/Å
point 10
DAV:  11    -0.127159567867E+03    0.46103E-06   -0.62643E-06 53250   0.430E-02
   1 F= -.12715957E+03 E0= -.12715957E+03  d E =0.000000E+00  mag=     1.1771
  in kB      44.86493    44.50171    44.28635    -0.03646    -0.03648     0.04743
  largest force 29.4 meV/Å
point 11
DAV:  11    -0.127154584725E+03    0.16093E-06   -0.71743E-07 28320   0.453E-02
   1 F= -.12715458E+03 E0= -.12715458E+03  d E =0.000000E+00  mag=     1.1784
  in kB      44.93529    44.80273    44.71332     0.10304    -0.03649     0.01083
  largest force 14.9 meV/Å
```

The last point's cell, positions and forces are:

```
  volume of cell :      283.73
      direct lattice vectors                 reciprocal lattice vectors
     3.507965226 -0.004742695  0.064892500     0.284216930  0.010363798  0.046631678
    -0.274851961  8.372265029 -0.185515239    -0.000023273  0.119662891  0.010003686
    -1.553843275 -0.807025722  9.649929848    -0.001911710  0.002230768  0.103506430

 POSITION                                       TOTAL-FORCE (eV/Angst)
 -----------------------------------------------------------------------------------
      1.80925     -0.38492      7.80290        -0.000041     -0.004700      0.007444
      2.97398      7.00867      1.21359        -0.004188     -0.000650      0.003004
     -0.25503      7.35024      9.35726        -0.002182      0.000420     -0.004622
      0.09112      1.70886      7.25681        -0.000136      0.002941     -0.001626
      1.73147      4.10700      9.24943        -0.000098     -0.001729     -0.002004
      2.08690     -0.21619      5.20199        -0.000772      0.005395      0.001325
      1.68922      3.16246      4.69988        -0.001223      0.002152     -0.003544
     -0.03698      5.68462      6.40613         0.001969     -0.003984      0.005750
      0.15280      0.87928      2.68659        -0.000313     -0.001083      0.002293
      1.16256      5.90355      2.78235        -0.008047     -0.003680     -0.011991
      0.01714      3.89290      7.69822         0.000914      0.003359     -0.001146
      1.83658      5.73749      4.91924         0.014244     -0.000993      0.001425
      0.12130      1.45556      4.97261         0.000971     -0.004616     -0.004263
      1.64242      3.72482      2.44039        -0.001483      0.000667      0.002242
     -0.11514      2.71174      0.96922         0.000385      0.006502      0.005713
 -----------------------------------------------------------------------------------
    total drift:                                0.009949     -0.003899      0.009264
```

Together, the points are:

| pressure (GPa) | volume (Å³/atom) | energy (meV/atom) | a, b, c (Å) | space group | cell's moment (μB) | largest atom's moment (μB) | Cu–Cl (Å) | Cu–Te (Å) | Na–Cl (Å) |
| --- | --- | --- | --- | --- | --- | --- | --- | --- | --- |
| -0.746 | 22.258 | 1.30 | 3.7433, 9.0910, 10.0035 | P1 | 1.30 | 0.67 | 2.3808 | 2.5302 | 2.7594 |
| 0.000 | 21.690 | 0.00 | 3.7083, 9.0038, 9.9402 | P1 | 1.29 | 0.67 | 2.3691 | 2.5205 | 2.7307 |
| 0.744 | 21.208 | 1.18 | 3.6766, 8.9325, 9.8851 | P1 | 1.29 | 0.67 | 2.3594 | 2.5125 | 2.7079 |
| 1.974 | 20.503 | 7.18 | 3.6265, 8.8014, 9.8387 | P1 | 1.28 | 0.67 | 2.3470 | 2.5012 | 2.6755 |
| 2.967 | 19.997 | 15.07 | 3.5883, 8.7095, 9.8017 | P1 | 1.26 | 0.66 | 2.3396 | 2.4940 | 2.6544 |
| 4.975 | 18.916 | 42.01 | 3.5086, 8.3788, 9.8075 | P1 | 1.18 | 0.58 | 2.3417 | 2.4856 | 2.6368 |

By 4.97 GPa the crystal's lengths have changed by -4.46% on average, and its mean bond lengths by -1.16% for Cu–Cl, -1.39% for Cu–Te and -3.44% for Na–Cl. The columns of bonds follow the same pairs of atoms at every pressure, those that at rest are within 1.2 times an atom's nearest distance and under 1 Å longer than the sum of the covalent radii, or else under 1.1 times that sum, counting only a cation's distances to anions.

The Birch–Murnaghan equation of third order is P = (3K/2)(x⁷ − x⁵)[1 + (3/4)(K′ − 4)(x² − 1)], with x = (V₀/V)^(1/3). With V₀ held at 21.690 Å³/atom, a fit to 6 points gives K = 33.5 ± 1.2 GPa and K′ = 1.61 ± 0.50, where the error bars are the standard errors of the fit. It returns the pressures -0.849 0.000 0.766 1.968 2.887 5.003 GPa, and misses none by more than 0.103. The same equation fitted to the energies, with V₀ free, gives V₀ = 21.712 Å³/atom, K = 32.9 GPa and K′ = 2.02. A single crystal under pressure has the same stress everywhere, so K should equal Reuss's bound from the elastic tensor, which is 31.1 GPa.

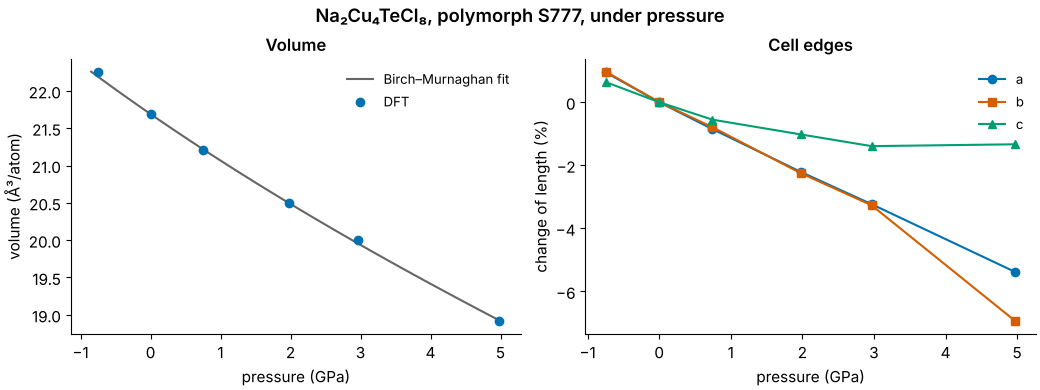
The volume of polymorph S777 against pressure (left), and the change in its cell's edges (right). That is the conventional P1 cell of these runs, whose a, b and c at rest are 3.71, 9.00 and 9.94 Å. At 4.97 GPa the volume is 12.8% smaller than at rest.

### As a strained film

The (0 0 1) planes are the lattice's most widely spaced, with the normal (0.00, 0.00, 1.00), and are the one orientation tried for a film. That plane is stretched or squeezed equally in all directions, as a substrate would hold it, with a positive misfit for a stretch, while the atoms, the thickness and the tilt of the cell's third axis relax. The cell is bulk crystal, with no surface or interface.

At a misfit of -3.0% the points were:

```
point 1
DAV:  28    -0.127572283728E+03    0.12420E-06   -0.20769E-06 37830   0.140E-02
   1 F= -.12757228E+03 E0= -.12757228E+03  d E =0.000000E+00  mag=     1.2780
  in kB      30.92072    35.30939    20.58366     3.04340    -3.69396    -0.70083
  largest force 459.1 meV/Å
point 2
DAV:  20    -0.127693502622E+03    0.46484E-06   -0.35096E-06 46395   0.209E-02
   1 F= -.12769350E+03 E0= -.12769350E+03  d E =0.000000E+00  mag=     1.2771
  in kB      15.12531    14.37782     2.96032     0.60209    -0.44656    -0.15304
  largest force 71.5 meV/Å
point 3
DAV:  19    -0.127707116187E+03   -0.25074E-06   -0.36162E-06 45450   0.616E-02
   1 F= -.12770712E+03 E0= -.12770712E+03  d E =0.000000E+00  mag=     1.2713
  in kB       9.12137     5.10666    -4.23356     0.71990    -0.05664    -0.20071
  largest force 60.3 meV/Å
point 4
DAV:  18    -0.127707068277E+03   -0.67217E-06   -0.17128E-06 33435   0.394E-02
   1 F= -.12770707E+03 E0= -.12770707E+03  d E =0.000000E+00  mag=     1.2766
  in kB       8.65243     3.95659    -6.13201     0.03443    -0.04640     0.02560
  largest force 61.7 meV/Å
point 5
DAV:  18    -0.127711233534E+03    0.33163E-06   -0.23536E-06 39930   0.871E-02
   1 F= -.12771123E+03 E0= -.12771123E+03  d E =0.000000E+00  mag=     1.2728
  in kB       9.46726     5.48401    -4.35246     0.40375    -0.10428    -0.08647
  largest force 17.4 meV/Å
point 6
DAV:  18    -0.127711262013E+03    0.96745E-07   -0.85429E-07 29235   0.472E-02
   1 F= -.12771126E+03 E0= -.12771126E+03  d E =0.000000E+00  mag=     1.2753
  in kB       9.71577     5.49190    -4.59325     0.29092    -0.07736     0.02722
  largest force 26.5 meV/Å
point 7
DAV:  11    -0.127711598420E+03    0.66824E-06   -0.30603E-06 38115   0.393E-02
   1 F= -.12771160E+03 E0= -.12771160E+03  d E =0.000000E+00  mag=     1.2741
  in kB       9.50556     5.40674    -4.23351     0.33468    -0.04236    -0.02999
  largest force 7.9 meV/Å
point 8
DAV:  16    -0.127711478947E+03   -0.37730E-06   -0.39438E-07 28695   0.173E-02
   1 F= -.12771148E+03 E0= -.12771148E+03  d E =0.000000E+00  mag=     1.2740
  in kB       9.37004     5.19275    -4.69009     0.32578    -0.09740    -0.06763
  largest force 17.0 meV/Å
point 9
DAV:  12    -0.127711672582E+03    0.24189E-07   -0.13698E-06 34875   0.240E-02
   1 F= -.12771167E+03 E0= -.12771167E+03  d E =0.000000E+00  mag=     1.2741
  in kB       9.59014     5.44674    -4.38356     0.34713    -0.07790    -0.04148
  largest force 5.5 meV/Å
```

The last point's cell, positions and forces are:

```
  volume of cell :      316.47
      direct lattice vectors                 reciprocal lattice vectors
     3.597019105 -0.004914416 -0.000052711     0.278021028  0.009022454  0.049508343
    -0.281635124  8.729112979 -0.009241460     0.000156642  0.114572055  0.007390337
    -1.774022403 -0.647794279 10.080325800     0.000001597  0.000105085  0.099210177

 POSITION                                       TOTAL-FORCE (eV/Angst)
 -----------------------------------------------------------------------------------
      1.76481      0.11910      8.27454         0.000224     -0.000093      0.000111
     -0.30535      7.31578      1.29799        -0.000029     -0.001841     -0.001243
     -0.30154      7.74006      9.80441        -0.001150      0.000491     -0.000901
     -0.05662      2.05845      7.50789        -0.003581     -0.001923      0.000154
      1.64184      4.40382      9.68287         0.001360      0.001044     -0.000222
      1.95337     -0.07057      5.54636         0.000143     -0.000003     -0.000650
      1.48360      3.20437      4.80883        -0.000131      0.000604      0.000144
     -0.16292      5.84326      6.60830         0.000469      0.001241      0.001005
     -0.12020      0.92221      2.83892        -0.000810      0.000073      0.000143
      1.52614      6.18350      3.00738        -0.001953     -0.000015      0.000212
     -0.15875      4.24163      8.19253         0.005459      0.000214      0.000701
      1.64280      6.19938      5.28310         0.000968     -0.000817      0.000230
     -0.09675      1.58373      5.19552        -0.002186      0.001334      0.000117
      1.60598      3.93803      2.60018         0.002727     -0.000062     -0.000369
     -0.19486      2.86948      1.20892        -0.001509     -0.000245      0.000566
 -----------------------------------------------------------------------------------
    total drift:                                0.028823      0.001878      0.013721
```

At a misfit of -1.5% the points were:

```
point 1
DAV:  24    -0.127733854890E+03   -0.49106E-06   -0.81226E-07 30525   0.315E-02
   1 F= -.12773385E+03 E0= -.12773385E+03  d E =0.000000E+00  mag=     1.2863
  in kB      11.46773    13.47805     6.87624     1.35976    -1.73336    -0.31699
  largest force 213.6 meV/Å
point 2
DAV:  27    -0.127757370619E+03    0.20300E-06   -0.15637E-06 34335   0.193E-02
   1 F= -.12775737E+03 E0= -.12775737E+03  d E =0.000000E+00  mag=     1.2788
  in kB       0.07747    -1.68074    -5.32757     0.21307     0.23305    -0.18983
  largest force 104.0 meV/Å
point 3
DAV:  21    -0.127760710704E+03    0.50896E-06   -0.40614E-06 37785   0.508E-02
   1 F= -.12776071E+03 E0= -.12776071E+03  d E =0.000000E+00  mag=     1.2883
  in kB       1.78447    -0.64588    -6.20938    -0.56150     0.06692     0.20523
  largest force 57.6 meV/Å
point 4
DAV:  21    -0.127766046645E+03   -0.47894E-07   -0.49505E-07 31095   0.140E-02
   1 F= -.12776605E+03 E0= -.12776605E+03  d E =0.000000E+00  mag=     1.2851
  in kB       3.21455     1.27917    -3.84901     0.30251    -0.10340    -0.03666
  largest force 21.8 meV/Å
point 5
DAV:  14    -0.127766228642E+03   -0.33753E-06   -0.75674E-07 28380   0.254E-02
   1 F= -.12776623E+03 E0= -.12776623E+03  d E =0.000000E+00  mag=     1.2841
  in kB       2.53714     0.67839    -4.13390     0.19707    -0.16391    -0.09688
  largest force 14.4 meV/Å
point 6
DAV:  18    -0.127766370394E+03   -0.38266E-06   -0.28036E-07 27780   0.153E-02
   1 F= -.12776637E+03 E0= -.12776637E+03  d E =0.000000E+00  mag=     1.2845
  in kB       2.54506     0.66159    -4.36440     0.12259    -0.08147    -0.03624
  largest force 6.7 meV/Å
```

The last point's cell, positions and forces are:

```
  volume of cell :      320.83
      direct lattice vectors                 reciprocal lattice vectors
     3.652641992 -0.004988950  0.001574969     0.273764930  0.008897747  0.050230300
    -0.285988838  8.864097454 -0.011482706     0.000150854  0.112829285  0.007544544
    -1.796775280 -0.660230451  9.909728217    -0.000043335  0.000129325  0.100911700

 POSITION                                       TOTAL-FORCE (eV/Angst)
 -----------------------------------------------------------------------------------
      1.78912      0.17043      8.19018        -0.000771     -0.000866      0.002450
     -0.31934      7.42978      1.26878         0.000669      0.002369     -0.000601
     -0.30907      7.84439      9.62766        -0.000550     -0.000375     -0.000325
     -0.06216      2.08333      7.39995        -0.000661      0.000153     -0.001632
      1.67128      4.46531      9.49652         0.001754     -0.000753     -0.000752
      2.00517     -0.07703      5.47430         0.003358      0.001364      0.001642
      1.50108      3.21600      4.74494        -0.000363      0.000660      0.001202
     -0.14719      5.90227      6.45732         0.000657     -0.001623     -0.004515
     -0.11988      0.95580      2.78672         0.001076     -0.000277     -0.000082
      1.54418      6.24716      2.93053        -0.000282      0.000581     -0.000343
     -0.15917      4.28984      8.03333        -0.002930     -0.000626      0.001950
      1.68969      6.35601      5.20560         0.000937     -0.006017      0.000550
     -0.09811      1.59622      5.10769        -0.003864      0.004674      0.002941
      1.63078      3.98672      2.56143        -0.000065     -0.000378     -0.001525
     -0.19870      2.94085      1.18247         0.001034      0.001114     -0.000960
 -----------------------------------------------------------------------------------
    total drift:                               -0.007011      0.000812      0.008993
```

At a misfit of +1.5% the points were:

```
point 1
DAV:  27    -0.127761056415E+03    0.63469E-06   -0.21761E-06 31095   0.442E-02
   1 F= -.12776106E+03 E0= -.12776106E+03  d E =0.000000E+00  mag=     1.3081
  in kB      -9.18758    -6.52002    -2.50817    -0.11633    -0.55374     0.02148
  largest force 59.9 meV/Å
point 2
DAV:  19    -0.127763572261E+03    0.46809E-06   -0.22465E-06 33135   0.283E-02
   1 F= -.12776357E+03 E0= -.12776357E+03  d E =0.000000E+00  mag=     1.3007
  in kB     -11.88464   -10.42515    -4.79665     0.26860     0.75550    -0.18532
  largest force 61.7 meV/Å
point 3
DAV:  12    -0.127767293666E+03    0.44581E-06   -0.70699E-06 49425   0.111E-01
   1 F= -.12776729E+03 E0= -.12776729E+03  d E =0.000000E+00  mag=     1.3035
  in kB     -10.26222    -8.67430    -3.89751    -0.12072    -0.21565     0.04376
  largest force 30.0 meV/Å
point 4
DAV:  12    -0.127767509959E+03   -0.61413E-06   -0.28449E-06 41715   0.228E-02
   1 F= -.12776751E+03 E0= -.12776751E+03  d E =0.000000E+00  mag=     1.3037
  in kB     -10.75146    -9.21072    -4.38415     0.08397    -0.02516    -0.08476
  largest force 9.0 meV/Å
point 5
DAV:  15    -0.127767398258E+03    0.32297E-06   -0.58427E-07 28710   0.216E-02
   1 F= -.12776740E+03 E0= -.12776740E+03  d E =0.000000E+00  mag=     1.3037
  in kB     -10.62898    -9.00634    -4.07937     0.01503     0.03202    -0.04739
  largest force 24.6 meV/Å
point 6
DAV:  12    -0.127767550817E+03   -0.46743E-06   -0.43751E-07 28425   0.433E-02
   1 F= -.12776755E+03 E0= -.12776755E+03  d E =0.000000E+00  mag=     1.3036
  in kB     -10.84750    -9.29022    -4.31414    -0.01960    -0.04166    -0.05431
  largest force 8.1 meV/Å
point 7
DAV:  10    -0.127767548369E+03    0.16381E-06   -0.24149E-06 44505   0.151E-02
   1 F= -.12776755E+03 E0= -.12776755E+03  d E =0.000000E+00  mag=     1.3037
  in kB     -10.53686    -8.93332    -3.79984    -0.06811    -0.05248    -0.02546
  largest force 6.3 meV/Å
```

The last point's cell, positions and forces are:

```
  volume of cell :      329.76
      direct lattice vectors                 reciprocal lattice vectors
     3.763887167 -0.005137683  0.006620245     0.265603898  0.008594599  0.051516533
    -0.294689738  9.134051830 -0.004518301     0.000135904  0.109488633  0.007702287
    -1.838198248 -0.672309279  9.589365156    -0.000183302  0.000045655  0.104250254

 POSITION                                       TOTAL-FORCE (eV/Angst)
 -----------------------------------------------------------------------------------
      1.84049      0.24249      8.02732        -0.002207     -0.000524     -0.003081
     -0.34108      7.64722      1.22966        -0.005499      0.002141     -0.000509
     -0.31895      8.07426      9.31848         0.001265     -0.001381     -0.000239
     -0.07413      2.13410      7.21615         0.000515     -0.001418      0.002681
      1.73075      4.60535      9.14148         0.000804     -0.000967     -0.000599
      2.11953     -0.08338      5.32964         0.002316      0.002318      0.000991
      1.54712      3.24945      4.63388         0.000021     -0.000641      0.000690
     -0.11442      6.03701      6.18324         0.001165     -0.001918      0.001727
     -0.11435      1.04446      2.67942         0.001432     -0.001354     -0.003025
      1.57832      6.38623      2.80610         0.001628     -0.002410     -0.000388
     -0.16251      4.38649      7.72974        -0.000912      0.001141     -0.001127
      1.78334      6.65288      5.07864        -0.000028      0.003853      0.000376
     -0.10053      1.64179      4.95411        -0.001425     -0.000518     -0.000600
      1.67707      4.10360      2.48856        -0.001259     -0.001556     -0.001903
     -0.20756      3.09871      1.13410         0.002183      0.003233      0.005006
 -----------------------------------------------------------------------------------
    total drift:                               -0.015549     -0.013721      0.004731
```

At a misfit of +3.0% the points were:

```
point 1
DAV:  29    -0.127707981449E+03   -0.40457E-06   -0.89270E-07 30975   0.103E-02
   1 F= -.12770798E+03 E0= -.12770798E+03  d E =0.000000E+00  mag=     1.3145
  in kB     -14.90973   -10.68444    -1.50334    -0.20011    -0.67310     0.02626
  largest force 60.7 meV/Å
point 2
DAV:  26    -0.127715191115E+03   -0.20827E-06   -0.28461E-06 32805   0.154E-02
   1 F= -.12771519E+03 E0= -.12771519E+03  d E =0.000000E+00  mag=     1.3115
  in kB     -17.18507   -14.05673    -4.32837     0.00332     0.30413    -0.05974
  largest force 39.9 meV/Å
point 3
DAV:  14    -0.127716408630E+03   -0.23935E-06   -0.50425E-06 49680   0.267E-02
   1 F= -.12771641E+03 E0= -.12771641E+03  d E =0.000000E+00  mag=     1.3121
  in kB     -16.95634   -13.87847    -4.42974    -0.26854    -0.09691    -0.02230
  largest force 18.4 meV/Å
point 4
DAV:  11    -0.127716473263E+03    0.15076E-06   -0.19286E-07 29565   0.810E-03
   1 F= -.12771647E+03 E0= -.12771647E+03  d E =0.000000E+00  mag=     1.3118
  in kB     -16.52349   -13.35969    -3.52134    -0.19979    -0.01924    -0.05751
  largest force 4.8 meV/Å
point 5
DAV:  15    -0.127716496049E+03    0.37484E-06   -0.11187E-06 33450   0.143E-02
   1 F= -.12771650E+03 E0= -.12771650E+03  d E =0.000000E+00  mag=     1.3119
  in kB     -16.91396   -13.80781    -4.25175    -0.14877    -0.05429    -0.08511
  largest force 13.8 meV/Å
point 6
DAV:   8    -0.127716576156E+03    0.64663E-06   -0.39580E-07 29190   0.168E-02
   1 F= -.12771658E+03 E0= -.12771658E+03  d E =0.000000E+00  mag=     1.3119
  in kB     -16.83613   -13.81965    -4.19730    -0.25569    -0.07736    -0.03921
  largest force 3.0 meV/Å
```

The last point's cell, positions and forces are:

```
  volume of cell :      334.62
      direct lattice vectors                 reciprocal lattice vectors
     3.819508781 -0.005210222  0.009854334     0.261690951  0.008434837  0.052064777
    -0.299024644  9.269039830  0.001329129     0.000127191  0.107889032  0.007744813
    -1.857782116 -0.675977241  9.447203110    -0.000272987 -0.000023977  0.105796036

 POSITION                                       TOTAL-FORCE (eV/Angst)
 -----------------------------------------------------------------------------------
      1.86941      0.26780      7.94175        -0.000893     -0.000567     -0.000386
     -0.35486      7.76060      1.21223         0.001156      0.000332      0.000426
     -0.32258      8.19823      9.18455         0.000202     -0.000889     -0.001435
     -0.08215      2.16021      7.13941         0.000216      0.000881      0.001175
      1.76535      4.67782      8.98315         0.000393      0.000953     -0.000881
      2.18167     -0.09037      5.25966        -0.001676      0.001554     -0.000844
      1.56868      3.26657      4.58911         0.000679      0.000845      0.000114
     -0.09308      6.10882      6.06750        -0.000800     -0.001654     -0.000149
     -0.11504      1.09568      2.62918        -0.000458     -0.000350     -0.001833
      1.59584      6.45975      2.75994         0.001575     -0.000617      0.001113
     -0.16039      4.43456      7.59599        -0.002948      0.000413     -0.000609
      1.83291      6.78497      5.02942         0.000201     -0.000144      0.002504
     -0.11078      1.67199      4.88773         0.000094     -0.001464      0.000178
      1.70099      4.16736      2.46257         0.001887      0.001523      0.000774
     -0.21088      3.18283      1.11836         0.000372     -0.000815     -0.000149
 -----------------------------------------------------------------------------------
    total drift:                                0.001651      0.005597     -0.012262
```

The stress that the unstrained cell keeps does work on any strain, which would favour one sign. So the strain energy is the energy less V₀ σ₀:ε, where ε is the whole strain of the relaxed cell. Together, the points are:

| misfit (%) | energy (meV/atom) | strain energy (meV/atom) | from the elastic tensor (meV/atom) | mean tension in the plane (GPa) | strain along the normal (%) | space group | cell's moment (μB) | largest atom's moment (μB) |
| --- | --- | --- | --- | --- | --- | --- | --- | --- |
| -3.0 | 4.87 | 4.83 | 4.69 | -1.194 | 3.38 | P1 | 1.27 | 0.67 |
| -1.5 | 1.23 | 1.20 | 1.17 | -0.596 | 1.64 | P1 | 1.28 | 0.67 |
| 0.0 | 0.00 | 0.00 | 0.00 | 0.000 | 0.00 | P1 | 1.29 | 0.67 |
| 1.5 | 1.15 | 1.17 | 1.17 | 0.550 | -1.62 | P1 | 1.30 | 0.67 |
| 3.0 | 4.55 | 4.60 | 4.69 | 1.116 | -3.05 | P1 | 1.31 | 0.67 |

The elastic tensor gives this plane a biaxial modulus M of 38.5 GPa, an energy of M e² per volume, and a strain along the normal of -1.07 e. The strain energies depart from that as the response stops being linear.

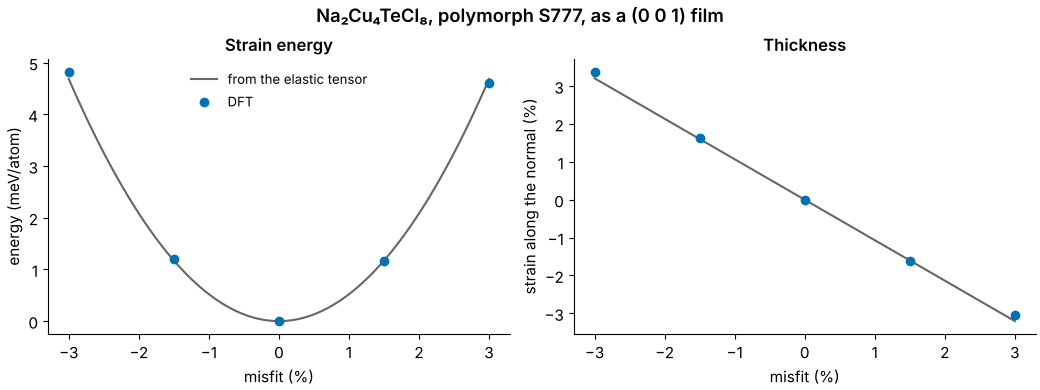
The strain energy of polymorph S777 when its (0 0 1) plane is stretched or squeezed equally in all directions (left), and its strain along the normal (right). The grey lines are what the elastic tensor predicts.

### How far to trust it

The error bars are those of the fits, and leave out the functional's error and the effect of temperature. These runs follow this polymorph alone, in its own cell and symmetry, so they would miss most transitions.
